# Absorption with the atoms in motion: Zn4HI7, polymorph S24

The nominal charges in Zn4HI7 are Zn +2, H -1 and I -1.

## Absorption with the atoms in motion, of Zn4HI7 in polymorph S24

Structure: S24 (C2/c), 24 atoms

Displacing a supercell's atoms lets light drive transitions that the static crystal forbids, by momentum or by symmetry, and it shifts and smears the allowed ones. So the independent-particle spectrum of the main supercell of 48 atoms, from the calculation of the gap against temperature, is compared at rest and as displaced for 300 K. Each is VASP's, in r²SCAN+rVV10 at the held density, on a 3×2×2 mesh of 6 distinct wave vectors, with Gaussians of 0.1 eV. It is used up to 6.18 eV, within which the empty bands cover every transition. The density comes from one wave vector and the mesh need not have the crystal's symmetry, so directions that should be alike can differ a little.

### At rest

The least gap on the mesh is 3.7073 eV. VASP printed these diagonal components:

```
  frequency dependent IMAGINARY DIELECTRIC FUNCTION (independent particle, no local field effects) density-density
     E(ev)      X         Y         Z
    3.000000    0.000000    0.000000    0.000000
    3.100000    0.000000    0.000000    0.000000
    3.200000    0.000000    0.000000    0.000000
    3.300000    0.000000    0.000000    0.000000
    3.400000    0.000015    0.000016    0.000000
    3.500000    0.003403    0.003490    0.000178
    3.600000    0.113599    0.113809    0.011630
    3.700000    0.672897    0.683198    0.147445
    3.800000    1.215301    1.253946    0.516196
    3.900000    1.491438    1.488251    1.156519
    4.000000    1.505474    1.465470    2.045689
    4.100000    1.542714    1.463263    2.208923
    4.200000    2.086280    2.068800    3.088765
    4.300000    2.204656    2.221054    3.637867
    4.400000    2.459798    2.489426    3.340750
    4.500000    3.586955    3.540983    3.001436
    4.600000    4.378495    4.310465    3.281342
    4.700000    5.697651    5.754151    4.045101
    4.800000    6.348951    6.176223    4.217621
    4.900000    6.337599    5.962304    3.802684
    5.000000    5.748013    5.719234    4.432243
    5.100000    5.083810    5.185666    5.210786
    5.200000    4.998391    5.005184    4.582111
    5.300000    5.168417    4.980976    3.901010
    5.400000    5.129696    4.951825    3.960425
    5.500000    4.578734    4.535655    3.430131
    5.600000    4.188385    4.165157    3.521074
    5.700000    4.394660    4.146242    3.831886
    5.800000    5.110761    4.715937    4.193801
    5.900000    5.974329    5.583458    4.580652
    6.000000    5.817953    5.467161    4.699316
    6.100000    5.585867    5.358296    5.055244
```

### At 300 K, pattern 1, forward

The least gap on the mesh is 3.4228 eV. VASP printed these diagonal components:

```
  frequency dependent IMAGINARY DIELECTRIC FUNCTION (independent particle, no local field effects) density-density
     E(ev)      X         Y         Z
    3.000000    0.000000    0.000000    0.000000
    3.100000    0.000004    0.000004    0.000001
    3.200000    0.000864    0.001294    0.000432
    3.300000    0.031960    0.067096    0.020118
    3.400000    0.241800    0.554466    0.148213
    3.500000    0.833071    1.002489    0.328699
    3.600000    1.446628    1.087374    0.664257
    3.700000    1.501193    1.217386    1.304089
    3.800000    2.141128    1.548358    2.134139
    3.900000    2.538714    1.721045    2.594359
    4.000000    2.792864    1.979637    3.116903
    4.100000    3.390454    2.283176    3.450415
    4.200000    3.715319    2.614511    3.463764
    4.300000    3.919347    3.040564    3.536911
    4.400000    4.263976    3.702301    3.848085
    4.500000    4.660006    4.681332    3.765310
    4.600000    4.983803    5.327325    3.926481
    4.700000    5.368622    5.127877    4.260962
    4.800000    5.514866    4.731904    4.486168
    4.900000    5.298744    4.458268    4.114659
    5.000000    4.896804    4.467836    4.125590
    5.100000    4.757876    4.531681    3.996320
    5.200000    4.858031    4.344071    3.876178
    5.300000    4.700570    4.396019    4.033750
    5.400000    4.715765    4.707389    3.978658
    5.500000    4.860620    4.899709    3.859221
    5.600000    4.723517    4.957182    4.115534
    5.700000    4.844929    5.067195    4.403213
    5.800000    5.106004    5.152965    4.589646
    5.900000    5.320532    5.056618    4.901023
    6.000000    5.312835    5.134194    5.271671
    6.100000    5.187771    5.290195    5.385798
```

### At 300 K, pattern 1, reversed

The least gap on the mesh is 3.3021 eV. VASP printed these diagonal components:

```
  frequency dependent IMAGINARY DIELECTRIC FUNCTION (independent particle, no local field effects) density-density
     E(ev)      X         Y         Z
    3.000000    0.000004    0.000000    0.000000
    3.100000    0.000971    0.000050    0.000021
    3.200000    0.034485    0.004069    0.001481
    3.300000    0.200349    0.058340    0.025077
    3.400000    0.387324    0.235976    0.169231
    3.500000    0.603211    0.516923    0.570722
    3.600000    0.968300    0.792588    1.168434
    3.700000    1.496185    1.302399    1.702941
    3.800000    1.594887    1.919185    2.157778
    3.900000    1.612024    1.996523    2.665615
    4.000000    1.787107    2.265870    3.198817
    4.100000    2.040644    2.652843    3.034067
    4.200000    2.580021    3.049850    3.024361
    4.300000    3.080591    3.629292    3.568709
    4.400000    3.589953    4.081321    3.561322
    4.500000    4.083108    4.269236    3.549451
    4.600000    4.695401    4.757761    3.716544
    4.700000    5.290838    5.009393    3.904268
    4.800000    5.160410    5.023566    4.185528
    4.900000    5.157685    4.932698    4.278118
    5.000000    5.074812    5.146218    4.002785
    5.100000    4.697347    5.160954    3.595519
    5.200000    4.542149    5.101035    3.647445
    5.300000    4.546573    4.906320    3.819007
    5.400000    4.548345    4.723684    4.091974
    5.500000    4.735670    4.657736    4.069674
    5.600000    5.199582    4.835914    4.135841
    5.700000    5.382579    4.926393    4.360523
    5.800000    5.611684    5.115878    4.455321
    5.900000    5.695294    4.995106    4.639919
    6.000000    5.560118    4.799065    5.033525
    6.100000    5.827994    4.807456    5.092248
```

### At 300 K, pattern 2, forward

The least gap on the mesh is 3.2241 eV. VASP printed these diagonal components:

```
  frequency dependent IMAGINARY DIELECTRIC FUNCTION (independent particle, no local field effects) density-density
     E(ev)      X         Y         Z
    3.000000    0.000138    0.000044    0.000010
    3.100000    0.007399    0.002907    0.000665
    3.200000    0.064165    0.031252    0.007777
    3.300000    0.190266    0.108887    0.046647
    3.400000    0.586710    0.347898    0.225405
    3.500000    0.721874    0.662575    0.485374
    3.600000    0.930563    1.201947    0.821717
    3.700000    1.413019    1.492471    1.317531
    3.800000    1.658726    1.514164    1.845920
    3.900000    1.680088    1.674991    2.267296
    4.000000    1.939615    1.964117    2.667908
    4.100000    2.276061    2.498695    3.139585
    4.200000    2.757491    2.979541    3.209815
    4.300000    3.001119    3.344053    3.319222
    4.400000    3.461147    3.840511    3.529282
    4.500000    4.192508    4.447077    3.565191
    4.600000    4.600566    5.021644    3.666908
    4.700000    5.069324    5.324832    3.800239
    4.800000    5.099191    5.229529    3.841735
    4.900000    4.923463    4.803338    4.009698
    5.000000    4.798947    4.343887    4.127068
    5.100000    4.916067    4.286474    4.118727
    5.200000    4.793919    4.392844    3.982744
    5.300000    4.976216    4.204887    4.076704
    5.400000    5.155926    4.568813    4.013562
    5.500000    4.905620    4.816074    4.113161
    5.600000    4.820644    4.716190    4.236058
    5.700000    4.883466    4.787650    4.507252
    5.800000    4.672106    4.808422    4.745956
    5.900000    4.799186    4.868015    4.912829
    6.000000    5.188923    4.868979    5.017171
    6.100000    5.534207    4.893117    5.237414
```

### At 300 K, pattern 2, reversed

The least gap on the mesh is 3.4151 eV. VASP printed these diagonal components:

```
  frequency dependent IMAGINARY DIELECTRIC FUNCTION (independent particle, no local field effects) density-density
     E(ev)      X         Y         Z
    3.000000    0.000000    0.000000    0.000000
    3.100000    0.000001    0.000007    0.000000
    3.200000    0.000340    0.001538    0.000131
    3.300000    0.017071    0.051411    0.007655
    3.400000    0.215361    0.369354    0.113492
    3.500000    0.770622    0.873329    0.470999
    3.600000    1.140283    1.308749    1.014606
    3.700000    1.510548    1.612649    1.742342
    3.800000    1.920193    1.628940    2.122212
    3.900000    2.300980    1.808296    2.657262
    4.000000    2.799754    2.211596    3.340913
    4.100000    2.914782    2.324425    3.335787
    4.200000    3.278329    2.704137    3.365330
    4.300000    4.195185    3.243835    3.697626
    4.400000    5.011691    3.770246    3.923220
    4.500000    5.568820    4.422771    4.282646
    4.600000    5.767949    5.272027    4.496010
    4.700000    5.393950    5.717340    4.511475
    4.800000    4.946872    5.139572    4.533459
    4.900000    4.916992    4.835718    4.465521
    5.000000    4.846347    4.854022    4.045640
    5.100000    4.773939    4.713730    3.872155
    5.200000    4.688555    4.856368    3.838781
    5.300000    4.962158    4.828468    3.798498
    5.400000    4.941212    4.612174    3.669938
    5.500000    4.829329    4.709218    3.951523
    5.600000    5.030479    4.870531    4.120964
    5.700000    5.273854    5.071990    4.344662
    5.800000    5.118810    5.037136    4.524695
    5.900000    4.935647    5.036153    4.715500
    6.000000    5.059397    5.107303    4.591764
    6.100000    5.257141    5.348683    4.808012
```

### The onset and the weight

VASP's data file has the same curves more finely. Averaged over the three directions, over steps of 0.02 eV, and over each pair of arrangements, they are:

```
E (eV), at rest, pattern 1, pattern 2
3.02 0.0000 0.0000 0.0001
3.04 0.0000 0.0000 0.0002
3.06 0.0000 0.0000 0.0005
3.08 0.0000 0.0001 0.0010
3.10 0.0000 0.0002 0.0019
3.12 0.0000 0.0004 0.0033
3.14 0.0000 0.0010 0.0056
3.16 0.0000 0.0020 0.0087
3.18 0.0000 0.0040 0.0127
3.20 0.0000 0.0072 0.0176
3.22 0.0000 0.0124 0.0234
3.24 0.0000 0.0202 0.0303
3.26 0.0000 0.0313 0.0394
3.28 0.0000 0.0467 0.0521
3.30 0.0000 0.0676 0.0709
3.32 0.0000 0.0952 0.0980
3.34 0.0000 0.1308 0.1357
3.36 0.0000 0.1754 0.1844
3.38 0.0000 0.2288 0.2434
3.40 0.0000 0.2898 0.3100
3.42 0.0001 0.3564 0.3810
3.44 0.0001 0.4260 0.4532
3.46 0.0004 0.4971 0.5246
3.48 0.0010 0.5691 0.5946
3.50 0.0025 0.6427 0.6642
3.52 0.0057 0.7184 0.7355
3.54 0.0124 0.7958 0.8106
3.56 0.0248 0.8734 0.8914
3.58 0.0463 0.9489 0.9781
3.60 0.0807 1.0211 1.0698
3.62 0.1315 1.0909 1.1643
3.64 0.2008 1.1616 1.2586
3.66 0.2881 1.2380 1.3499
3.68 0.3903 1.3241 1.4358
3.70 0.5013 1.4213 1.5142
3.72 0.6141 1.5273 1.5837
3.74 0.7224 1.6364 1.6438
3.76 0.8222 1.7412 1.6952
3.78 0.9125 1.8353 1.7401
3.80 0.9948 1.9150 1.7817
3.82 1.0723 1.9806 1.8240
3.84 1.1478 2.0355 1.8710
3.86 1.2236 2.0851 1.9258
3.88 1.3007 2.1347 1.9905
3.90 1.3787 2.1884 2.0654
3.92 1.4560 2.2482 2.1486
3.94 1.5290 2.3139 2.2370
3.96 1.5928 2.3836 2.3258
3.98 1.6415 2.4544 2.4103
4.00 1.6710 2.5233 2.4867
4.02 1.6815 2.5883 2.5530
4.04 1.6799 2.6486 2.6097
4.06 1.6788 2.7046 2.6588
4.08 1.6943 2.7574 2.7039
4.10 1.7408 2.8086 2.7484
4.12 1.8262 2.8592 2.7958
4.14 1.9493 2.9103 2.8485
4.16 2.0996 2.9625 2.9082
4.18 2.2604 3.0169 2.9754
4.20 2.4130 3.0750 3.0494
4.22 2.5408 3.1386 3.1288
4.24 2.6326 3.2092 3.2116
4.26 2.6842 3.2877 3.2960
4.28 2.6989 3.3731 3.3811
4.30 2.6872 3.4626 3.4669
4.32 2.6646 3.5518 3.5537
4.34 2.6487 3.6362 3.6423
4.36 2.6550 3.7127 3.7333
4.38 2.6932 3.7804 3.8268
4.40 2.7652 3.8410 3.9228
4.42 2.8659 3.8982 4.0209
4.44 2.9861 3.9567 4.1204
4.46 3.1160 4.0202 4.2199
4.48 3.2476 4.0908 4.3181
4.50 3.3761 4.1684 4.4129
4.52 3.4988 4.2508 4.5027
4.54 3.6157 4.3349 4.5867
4.56 3.7306 4.4173 4.6648
4.58 3.8517 4.4953 4.7372
4.60 3.9922 4.5675 4.8037
4.62 4.1656 4.6331 4.8629
4.64 4.3802 4.6921 4.9121
4.66 4.6320 4.7443 4.9478
4.68 4.9028 4.7893 4.9671
4.70 5.1629 4.8264 4.9684
4.72 5.3804 4.8543 4.9527
4.74 5.5313 4.8713 4.9229
4.76 5.6071 4.8762 4.8837
4.78 5.6164 4.8687 4.8405
4.80 5.5796 4.8499 4.7987
4.82 5.5217 4.8227 4.7620
4.84 5.4633 4.7912 4.7316
4.86 5.4171 4.7595 4.7065
4.88 5.3863 4.7309 4.6834
4.90 5.3680 4.7070 4.6589
4.92 5.3566 4.6879 4.6304
4.94 5.3472 4.6721 4.5981
4.96 5.3360 4.6571 4.5639
4.98 5.3205 4.6401 4.5311
5.00 5.2995 4.6186 4.5031
5.02 5.2728 4.5913 4.4818
5.04 5.2425 4.5587 4.4674
5.06 5.2123 4.5230 4.4584
5.08 5.1851 4.4880 4.4524
5.10 5.1599 4.4571 4.4468
5.12 5.1309 4.4329 4.4402
5.14 5.0897 4.4160 4.4330
5.16 5.0295 4.4055 4.4268
5.18 4.9507 4.3991 4.4239
5.20 4.8622 4.3949 4.4259
5.22 4.7787 4.3917 4.4330
5.24 4.7150 4.3896 4.4439
5.26 4.6796 4.3898 4.4559
5.28 4.6720 4.3932 4.4666
5.30 4.6839 4.4006 4.4743
5.32 4.7029 4.4116 4.4786
5.34 4.7179 4.4248 4.4808
5.36 4.7214 4.4383 4.4828
5.38 4.7095 4.4506 4.4867
5.40 4.6793 4.4609 4.4938
5.42 4.6270 4.4695 4.5042
5.44 4.5488 4.4777 4.5171
5.46 4.4435 4.4869 4.5306
5.48 4.3166 4.4986 4.5432
5.50 4.1823 4.5141 4.5541
5.52 4.0601 4.5344 4.5636
5.54 3.9700 4.5599 4.5737
5.56 3.9245 4.5904 4.5870
5.58 3.9247 4.6248 4.6062
5.60 3.9592 4.6613 4.6330
5.62 4.0094 4.6979 4.6671
5.64 4.0567 4.7333 4.7063
5.66 4.0898 4.7669 4.7465
5.68 4.1088 4.7991 4.7828
5.70 4.1252 4.8308 4.8108
5.72 4.1573 4.8634 4.8279
5.74 4.2232 4.8974 4.8341
5.76 4.3338 4.9331 4.8316
5.78 4.4884 4.9696 4.8247
5.80 4.6741 5.0050 4.8182
5.82 4.8698 5.0369 4.8165
5.84 5.0524 5.0628 4.8223
5.86 5.2032 5.0815 4.8360
5.88 5.3120 5.0936 4.8556
5.90 5.3771 5.1014 4.8778
5.92 5.4040 5.1087 4.8993
5.94 5.4022 5.1193 4.9180
5.96 5.3823 5.1358 4.9345
5.98 5.3548 5.1585 4.9515
6.00 5.3287 5.1852 4.9728
6.02 5.3109 5.2121 5.0017
6.04 5.3051 5.2348 5.0396
6.06 5.3106 5.2509 5.0850
6.08 5.3224 5.2601 5.1335
6.10 5.3325 5.2653 5.1792
6.12 5.3331 5.2707 5.2167
6.14 5.3199 5.2813 5.2426
6.16 5.2950 5.3006 5.2569
```

Each is summed from zero, a row standing for 0.01 eV on either side, and the table gives the photon energy by which the area reaches each value. Areas are used since the mesh leaves spikes in the curve itself.

| Area under ε₂ from zero (eV) | Reached at rest by (eV) | At 300 K, pattern 1 (eV) | At 300 K, pattern 2 (eV) | Shift (meV) |
| --- | --- | --- | --- | --- |
| 0.01 | 3.649 | 3.359 | 3.350 | −294 ± 4 |
| 0.03 | 3.703 | 3.431 | 3.424 | −275 ± 4 |
| 0.1 | 3.795 | 3.547 | 3.540 | −251 ± 4 |
| 0.3 | 3.952 | 3.721 | 3.709 | −237 ± 6 |
| 1 | 4.295 | 4.047 | 4.050 | −247 ± 2 |
| 3 | 4.807 | 4.607 | 4.601 | −203 ± 3 |

The area in each window, in eV, shows how the motion changes the absorption there.

| Window (eV) | At rest | At 300 K |
| --- | --- | --- |
| 3.0 to 3.5 | 0.0001 | 0.0681 ± 0.0024 |
| 3.5 to 4.0 | 0.3785 | 0.8068 ± 0.0063 |
| 4.0 to 4.5 | 1.2087 | 1.6578 ± 0.0051 |
| 4.5 to 5.0 | 2.4500 | 2.3561 ± 0.0174 |
| 5.0 to 5.5 | 2.4175 | 2.2309 ± 0.0046 |
| 5.5 to 6.0 | 2.2844 | 2.4170 ± 0.0273 |

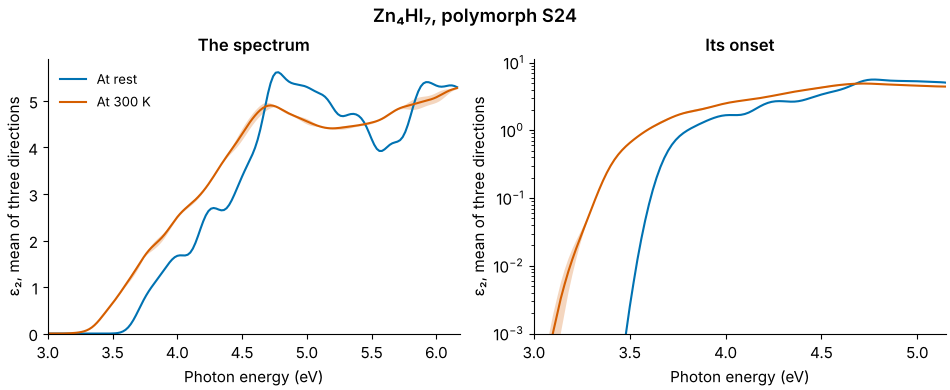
The imaginary part of the permittivity in a supercell of 48 atoms, at rest and displaced as at 300 K, on a linear and a logarithmic scale. The shading spans the two pairs of arrangements. Both curves have the same Gaussian smearing of 0.1 eV.

### Limits

The mesh's least gap at rest is 3.71 eV, against 3.47 eV at the wave vectors where the gap's shift is followed. A mesh this coarse can leave false peaks in either curve, and no finer one was tried.

The smallest areas can follow the smearing's tail and each arrangement's outermost levels, whose least gaps on the mesh are 3.42, 3.30, 3.22 and 3.42 eV. Those depend on the supercell's size, so these shifts aren't the gap's.

Electrons and holes don't interact, the gap is that of r²SCAN+rVV10, and spin–orbit coupling, thermal expansion and polar waves longer than the supercell are left out.

The bars are half the difference between two pairs of arrangements, and at least one in the last digit. They cover sampling alone, and two pairs can agree by chance.

The displacements are those of PET-MAD's harmonic phonons, and DFT's restoring work on them is 1.07 times the harmonic one.

### Wall time and hardware

VASP, r²SCAN+rVV10, self-consistent density and optical spectrum of a supercell of 48 atoms: a median of 6 min of wall time each (5 to 8 over 5 runs, to the nearest minute), on 60 virtual x86-64 CPUs of shared hosts, with one rank on each or on every other one
